# The search for the structures of Fe2CN2O

The nominal charges in Fe2CN2O are Fe +2, C +4, N -3 and O -2. A search relaxed 37353 starts, in cells of up to 60 atoms, and found 3493 distinct states, numbered from the lowest. These energies come from a learned interatomic potential, not from DFT, and are for static structures at zero pressure. They are in meV per atom above the lowest state. A structure is given by its space group, its conventional cell in Å and degrees, and one atom of each site, with its Wyckoff position and fractional coordinates. Wave vectors and meshes refer to the primitive cell that was calculated, which isn't always the one printed. An atom's neighbours are those within 1.2 times the distance of its nearest, with each distance scaled by the two atoms' covalent radii, and any within the sum of those radii.

## The course of the search

Of the states, 39 lie within 5 meV/atom of the lowest, 147 within 10, 432 within 25, 1050 within 50 and 2079 within 100. After the first search, 3 more lineages each began from starts of their own, and then all were merged. Before the merger the first search ended at +2.0 meV/atom, and the others at +1.1, +19.1 and +18.5. No start reached the lowest state directly: it came from changing or reordering another, so a lower state may well exist. Within 50 meV/atom of it, starts reached 1050 states, 571 of them only once and 172 twice. By the Chao1 estimate about 941 more in that range were missed.

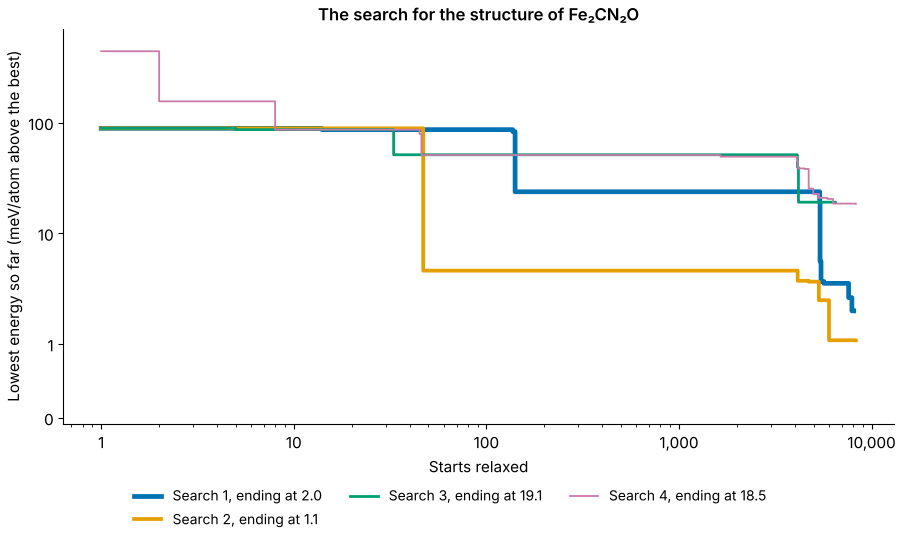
The lowest energy against the number of starts in 4 independent searches, which ended at 2.0, 1.1, 19.1 and 18.5 meV/atom above the lowest state. They were then merged, and 5,940 more starts, not shown, lowered it by 1.1 meV/atom. The energy axis is linear up to 1 meV/atom and logarithmic above.

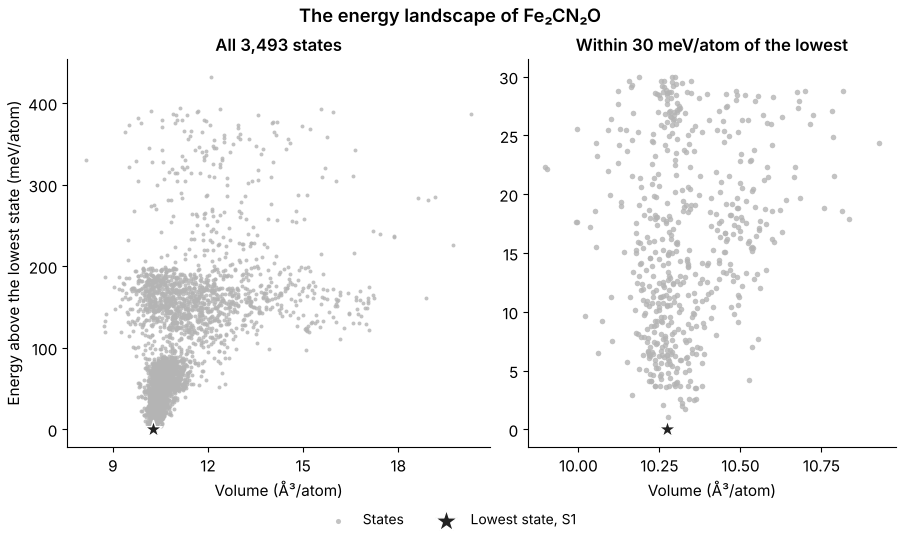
The energy and volume of the 3,493 states that the search relaxed fully, of which 533 lie within 30 meV/atom of the lowest. The lowest, S1, has space group P1 and 10.27 Å³/atom. Only the lower starts were followed to the end, so high states are under-counted.

## The low-lying structures

S1, with 48 atoms in the cell that was calculated:
P1; a 3.152, b 5.448, c 28.770, α 86.6, β 89.6, γ 89.8
Fe 0.475 0.282 0.662
Fe 0.986 0.080 0.744
Fe 0.977 0.832 0.498
Fe 0.467 0.900 0.830
Fe 0.958 0.785 0.662
Fe 0.462 0.583 0.747
Fe 0.085 0.358 0.991
Fe 0.951 0.390 0.827
Fe 0.012 0.262 0.166
Fe 0.493 0.081 0.248
Fe 0.518 0.814 0.995
Fe 0.995 0.876 0.333
Fe 0.477 0.780 0.165
Fe 0.967 0.579 0.251
Fe 0.477 0.331 0.498
Fe 0.479 0.381 0.334
C 0.987 0.039 0.916
C 0.983 0.143 0.581
C 0.518 0.532 0.908
C 0.463 0.641 0.581
C 0.492 0.021 0.414
C 0.480 0.133 0.086
C 0.971 0.520 0.415
C 0.020 0.627 0.075
N 0.974 0.151 0.538
N 0.992 0.134 0.623
N 0.957 0.048 0.874
N 0.022 0.027 0.960
N 0.479 0.651 0.538
N 0.446 0.630 0.624
N 0.427 0.554 0.866
N 0.618 0.515 0.949
N 0.435 0.161 0.045
N 0.526 0.100 0.129
N 0.508 0.033 0.371
N 0.475 0.011 0.457
N 0.032 0.642 0.031
N 0.005 0.616 0.117
N 0.962 0.528 0.372
N 0.981 0.511 0.457
O 0.488 0.226 0.790
O 0.491 0.925 0.703
O 0.991 0.747 0.784
O 0.926 0.417 0.707
O 0.031 0.245 0.288
O 0.959 0.914 0.211
O 0.461 0.737 0.292
O 0.467 0.439 0.204
Fe has 5 or 6 N/O at 1.98–2.38 Å (uncounted ones from 2.46); C has 2 N at 1.18–1.27 Å.
Volume 10.27 Å³/atom. Energy 0.0 meV/atom.
By those neighbours, the Fe polyhedra share corners and edges with one another and form sheets; no two C share an anion. All the bonds between cations and anions together form a three-dimensional network.

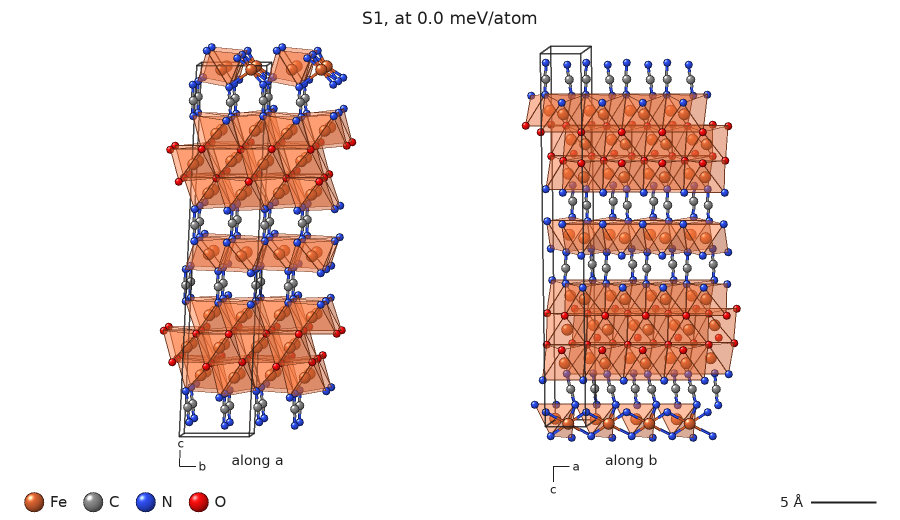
S1, at 0.0 meV/atom, seen along a (left) and along b (right), with its conventional cell outlined. Polyhedra are drawn round Fe where four to nine neighbours enclose it.

S2, with 48 atoms in the cell that was calculated:
P1; a 3.145, b 5.457, c 28.791, α 86.8, β 89.9, γ 89.7
Fe 0.503 0.287 0.664
Fe 0.016 0.088 0.746
Fe 0.006 0.833 0.500
Fe 0.519 0.903 0.832
Fe 0.995 0.782 0.664
Fe 0.497 0.594 0.750
Fe 0.903 0.364 0.993
Fe 0.016 0.392 0.830
Fe 0.001 0.271 0.168
Fe 0.505 0.082 0.251
Fe 0.472 0.820 0.998
Fe 0.008 0.888 0.336
Fe 0.472 0.789 0.169
Fe 0.983 0.582 0.254
Fe 0.506 0.333 0.500
Fe 0.500 0.385 0.336
C 0.001 0.043 0.919
C 0.009 0.143 0.584
C 0.447 0.537 0.910
C 0.501 0.641 0.583
C 0.507 0.027 0.418
C 0.532 0.138 0.088
C 0.998 0.526 0.417
C 0.960 0.632 0.078
N 0.005 0.156 0.542
N 0.013 0.127 0.627
N 0.022 0.051 0.877
N 0.977 0.032 0.962
N 0.507 0.655 0.540
N 0.494 0.631 0.626
N 0.514 0.556 0.868
N 0.376 0.519 0.952
N 0.555 0.164 0.047
N 0.511 0.107 0.132
N 0.508 0.041 0.375
N 0.506 0.011 0.460
N 0.944 0.648 0.034
N 0.977 0.620 0.120
N 0.990 0.545 0.374
N 0.007 0.509 0.459
O 0.557 0.227 0.791
O 0.486 0.944 0.708
O 0.029 0.739 0.789
O 0.955 0.449 0.707
O 0.048 0.223 0.294
O 0.966 0.936 0.212
O 0.519 0.727 0.293
O 0.433 0.453 0.208
Fe has 5 or 6 N/O at 1.99–2.37 Å (uncounted ones from 2.43); C has 2 N at 1.18–1.27 Å.
Volume 10.28 Å³/atom. Energy +1.1 meV/atom.
By those neighbours, the Fe polyhedra share corners and edges with one another and form sheets; no two C share an anion. All the bonds between cations and anions together form a three-dimensional network.

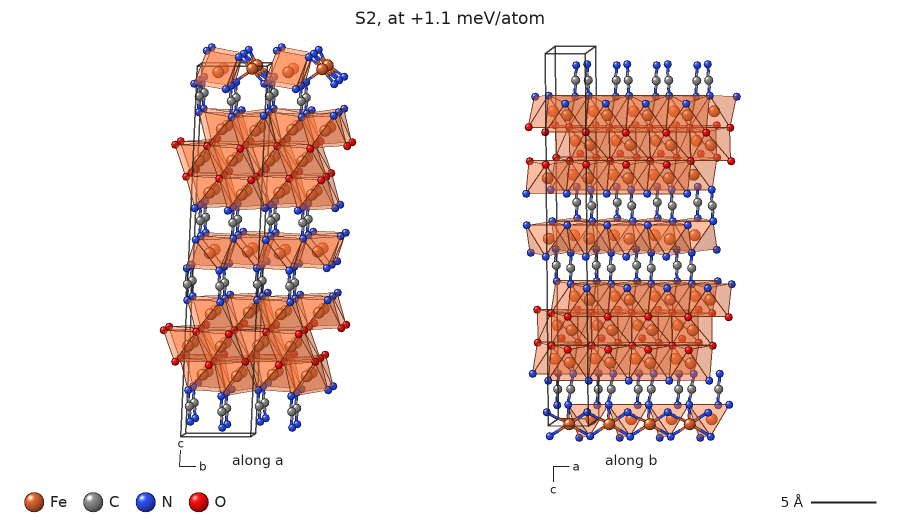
S2, at +1.1 meV/atom, seen along a (left) and along b (right), with its conventional cell outlined. Polyhedra are drawn round Fe where four to nine neighbours enclose it.

S3, with 48 atoms in the cell that was calculated:
P1; a 3.127, b 5.556, c 28.618, α 93.1, β 93.1, γ 90.0
Fe 0.310 0.742 0.908
Fe 0.846 0.585 0.993
Fe 0.218 0.717 0.741
Fe 0.143 0.693 0.574
Fe 0.799 0.242 0.908
Fe 0.348 0.085 0.993
Fe 0.725 0.217 0.741
Fe 0.632 0.193 0.574
Fe 0.560 0.510 0.406
Fe 0.096 0.351 0.490
Fe 0.969 0.966 0.241
Fe 0.896 0.925 0.077
Fe 0.046 0.010 0.406
Fe 0.594 0.851 0.490
Fe 0.469 0.466 0.241
Fe 0.382 0.425 0.077
C 0.687 0.837 0.655
C 0.774 0.598 0.828
C 0.168 0.337 0.655
C 0.255 0.098 0.828
C 0.440 0.113 0.158
C 0.023 0.321 0.325
C 0.917 0.613 0.158
C 0.500 0.821 0.325
N 0.248 0.141 0.786
N 0.811 0.558 0.870
N 0.682 0.877 0.613
N 0.695 0.795 0.697
N 0.739 0.641 0.786
N 0.260 0.058 0.870
N 0.131 0.377 0.613
N 0.203 0.295 0.697
N 0.986 0.306 0.282
N 0.059 0.334 0.368
N 0.433 0.102 0.115
N 0.445 0.126 0.201
N 0.493 0.806 0.282
N 0.509 0.834 0.368
N 0.883 0.602 0.115
N 0.952 0.626 0.201
O 0.570 0.522 0.532
O 0.372 0.414 0.951
O 0.162 0.022 0.532
O 0.780 0.914 0.951
O 0.320 0.757 0.033
O 0.621 0.178 0.449
O 0.914 0.257 0.033
O 0.028 0.678 0.449
Fe has 4 or 6 N/O at 2.04–2.30 Å; C has 2 N at 1.22–1.23 Å.
Volume 10.33 Å³/atom. Energy +1.7 meV/atom.
By those neighbours, the Fe polyhedra share corners and edges with one another and form chains and sheets; no two C share an anion. All the bonds between cations and anions together form a three-dimensional network.

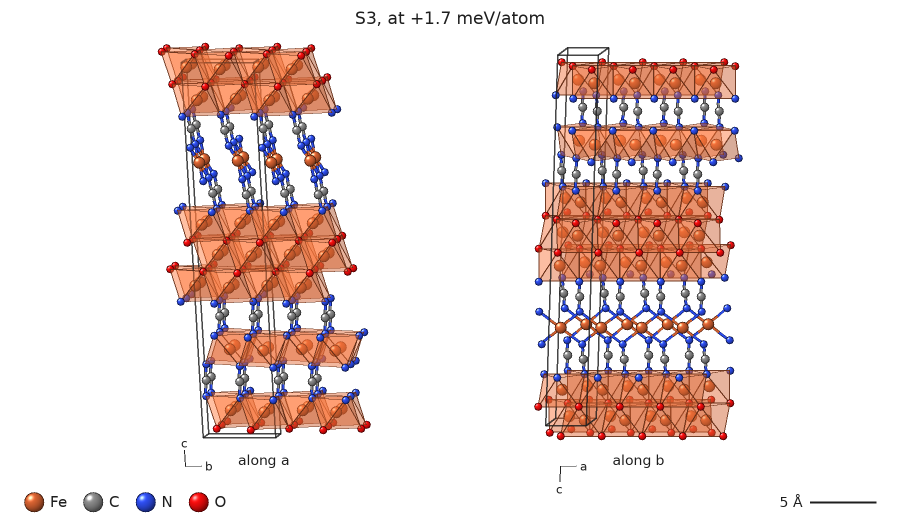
S3, at +1.7 meV/atom, seen along a (left) and along b (right), with its conventional cell outlined. Polyhedra are drawn round Fe where four to nine neighbours enclose it.

S4, with 48 atoms in the cell that was calculated:
P1; a 3.178, b 5.462, c 28.622, α 85.6, β 89.7, γ 89.4
Fe 0.564 0.451 0.669
Fe 0.050 0.256 0.753
Fe 0.556 0.511 0.501
Fe 0.059 0.558 0.837
Fe 0.048 0.952 0.669
Fe 0.553 0.756 0.753
Fe 0.050 0.508 0.001
Fe 0.539 0.059 0.837
Fe 0.554 0.955 0.166
Fe 0.043 0.759 0.250
Fe 0.550 0.008 0.001
Fe 0.045 0.062 0.334
Fe 0.033 0.456 0.166
Fe 0.540 0.259 0.250
Fe 0.056 0.011 0.501
Fe 0.529 0.563 0.334
C 0.037 0.198 0.918
C 0.489 0.795 0.588
C 0.558 0.699 0.918
C 0.013 0.296 0.588
C 0.081 0.719 0.415
C 0.538 0.316 0.085
C 0.605 0.220 0.415
C 0.060 0.816 0.085
N 0.423 0.782 0.546
N 0.547 0.807 0.630
N 0.022 0.206 0.875
N 0.052 0.192 0.961
N 0.923 0.282 0.546
N 0.093 0.306 0.629
N 0.569 0.707 0.875
N 0.546 0.691 0.961
N 0.554 0.324 0.042
N 0.523 0.307 0.128
N 0.999 0.708 0.374
N 0.172 0.734 0.457
N 0.048 0.824 0.042
N 0.071 0.808 0.128
N 0.545 0.208 0.373
N 0.672 0.234 0.457
O 0.026 0.578 0.711
O 0.575 0.079 0.711
O 0.525 0.430 0.794
O 0.075 0.931 0.794
O 0.018 0.083 0.209
O 0.567 0.584 0.209
O 0.517 0.935 0.292
O 0.066 0.435 0.292
Fe has 4 or 6 N/O at 2.05–2.33 Å; C has 2 N at 1.22–1.23 Å.
Volume 10.32 Å³/atom. Energy +2.0 meV/atom.
By those neighbours, the Fe polyhedra share corners and edges with one another and form chains and sheets; no two C share an anion. All the bonds between cations and anions together form a three-dimensional network.

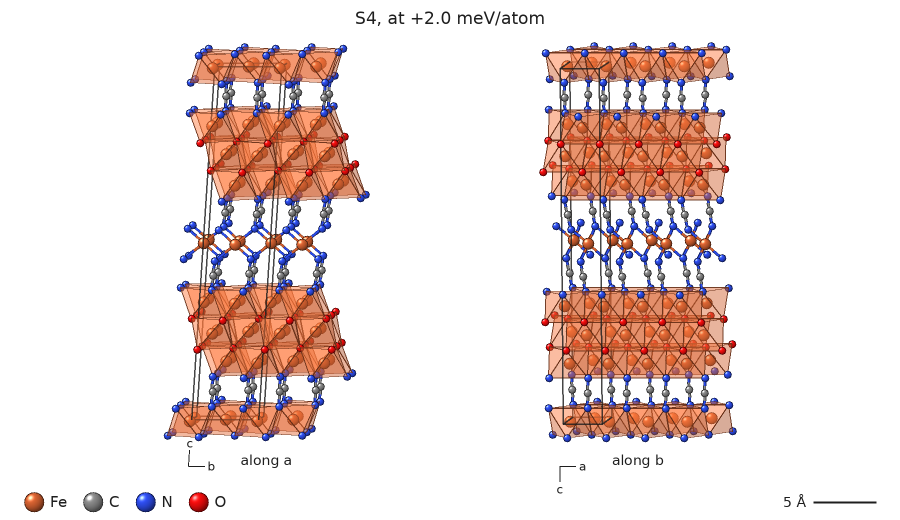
S4, at +2.0 meV/atom, seen along a (left) and along b (right), with its conventional cell outlined. Polyhedra are drawn round Fe where four to nine neighbours enclose it.

S5, with 48 atoms in the cell that was calculated:
P1; a 3.155, b 5.461, c 28.650, α 86.2, β 89.4, γ 89.6
Fe 0.467 0.288 0.662
Fe 0.974 0.082 0.745
Fe 0.975 0.835 0.498
Fe 0.453 0.900 0.831
Fe 0.949 0.791 0.662
Fe 0.454 0.586 0.748
Fe 0.043 0.348 0.995
Fe 0.938 0.386 0.828
Fe 0.016 0.274 0.166
Fe 0.501 0.085 0.248
Fe 0.492 0.814 0.998
Fe 0.003 0.878 0.333
Fe 0.491 0.776 0.165
Fe 0.975 0.586 0.250
Fe 0.475 0.335 0.498
Fe 0.485 0.383 0.333
C 0.966 0.033 0.918
C 0.979 0.147 0.581
C 0.532 0.534 0.906
C 0.459 0.645 0.581
C 0.493 0.025 0.414
C 0.468 0.133 0.086
C 0.972 0.523 0.414
C 0.015 0.631 0.076
N 0.972 0.152 0.538
N 0.985 0.141 0.624
N 0.939 0.043 0.875
N 0.001 0.023 0.961
N 0.479 0.653 0.539
N 0.439 0.636 0.624
N 0.418 0.552 0.864
N 0.651 0.525 0.946
N 0.389 0.146 0.044
N 0.537 0.115 0.129
N 0.513 0.033 0.371
N 0.471 0.017 0.456
N 0.011 0.636 0.032
N 0.012 0.625 0.117
N 0.967 0.528 0.371
N 0.979 0.518 0.457
O 0.472 0.227 0.790
O 0.482 0.929 0.704
O 0.981 0.748 0.785
O 0.916 0.421 0.707
O 0.036 0.250 0.287
O 0.971 0.921 0.210
O 0.469 0.740 0.291
O 0.473 0.446 0.203
Fe has 4 or 6 N/O at 1.95–2.35 Å; C has 2 N at 1.19–1.26 Å.
Volume 10.26 Å³/atom. Energy +2.1 meV/atom.
By those neighbours, the Fe polyhedra share corners and edges with one another and form sheets; no two C share an anion. All the bonds between cations and anions together form a three-dimensional network.

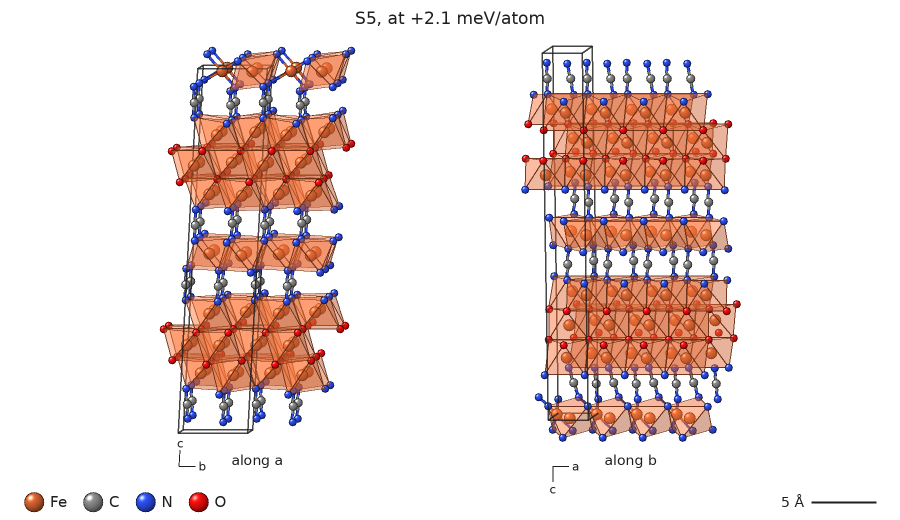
S5, at +2.1 meV/atom, seen along a (left) and along b (right), with its conventional cell outlined. Polyhedra are drawn round Fe where four to nine neighbours enclose it.

S6, with 48 atoms in the cell that was calculated:
P1; a 3.170, b 5.460, c 28.653, α 92.8, β 90.6, γ 90.0
Fe 0.223 0.461 0.835
Fe 0.727 0.278 0.751
Fe 0.750 0.003 0.000
Fe 0.231 0.083 0.668
Fe 0.743 0.962 0.835
Fe 0.225 0.777 0.752
Fe 0.246 0.503 0.000
Fe 0.707 0.595 0.667
Fe 0.775 0.410 0.333
Fe 0.275 0.229 0.248
Fe 0.442 0.972 0.502
Fe 0.776 0.043 0.165
Fe 0.295 0.920 0.332
Fe 0.778 0.727 0.249
Fe 0.789 0.474 0.496
Fe 0.256 0.544 0.165
C 0.713 0.240 0.589
C 0.728 0.317 0.917
C 0.163 0.733 0.582
C 0.252 0.817 0.917
C 0.269 0.188 0.083
C 0.268 0.259 0.418
C 0.745 0.688 0.083
C 0.748 0.757 0.410
N 0.744 0.326 0.960
N 0.713 0.307 0.874
N 0.745 0.244 0.632
N 0.665 0.238 0.547
N 0.243 0.826 0.960
N 0.261 0.808 0.874
N 0.194 0.739 0.625
N 0.128 0.727 0.539
N 0.274 0.258 0.461
N 0.263 0.264 0.375
N 0.286 0.198 0.126
N 0.251 0.180 0.040
N 0.666 0.743 0.452
N 0.817 0.763 0.368
N 0.738 0.698 0.126
N 0.753 0.680 0.040
O 0.245 0.461 0.710
O 0.203 0.097 0.793
O 0.697 0.954 0.711
O 0.753 0.596 0.793
O 0.795 0.410 0.207
O 0.756 0.051 0.289
O 0.245 0.909 0.207
O 0.305 0.544 0.290
Fe has 4 to 6 N/O at 2.00–2.34 Å; C has 2 N at 1.22–1.24 Å.
Volume 10.32 Å³/atom. Energy +2.3 meV/atom.
By those neighbours, the Fe polyhedra share corners and edges with one another and form sheets; no two C share an anion. All the bonds between cations and anions together form a three-dimensional network.

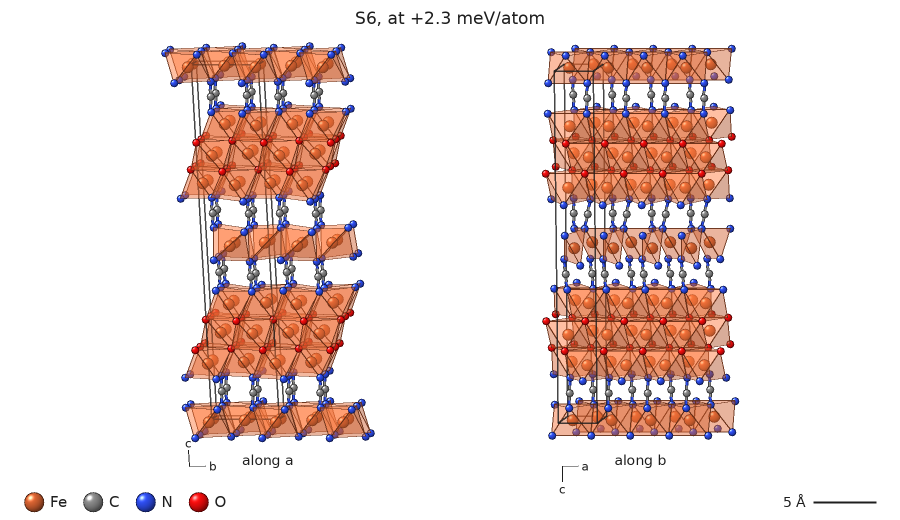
S6, at +2.3 meV/atom, seen along a (left) and along b (right), with its conventional cell outlined. Polyhedra are drawn round Fe.

S7, with 48 atoms in the cell that was calculated:
P1; a 3.156, b 5.477, c 28.866, α 93.6, β 93.1, γ 90.0
Fe 0.898 0.492 0.334
Fe 0.374 0.644 0.253
Fe 0.746 0.730 0.003
Fe 0.836 0.780 0.168
Fe 0.663 0.674 0.838
Fe 0.106 0.825 0.757
Fe 0.261 0.480 0.503
Fe 0.563 0.956 0.671
Fe 0.394 0.004 0.335
Fe 0.850 0.135 0.249
Fe 0.246 0.229 0.003
Fe 0.327 0.285 0.168
Fe 0.172 0.180 0.838
Fe 0.625 0.316 0.753
Fe 0.619 0.980 0.503
Fe 0.069 0.467 0.672
C 0.291 0.590 0.085
C 0.430 0.694 0.413
C 0.009 0.764 0.586
C 0.199 0.871 0.919
C 0.782 0.088 0.086
C 0.925 0.196 0.420
C 0.520 0.266 0.592
C 0.710 0.370 0.921
N 0.424 0.712 0.455
N 0.430 0.678 0.371
N 0.318 0.603 0.127
N 0.265 0.577 0.042
N 0.227 0.884 0.962
N 0.173 0.859 0.877
N 0.046 0.783 0.628
N 0.970 0.747 0.543
N 0.930 0.213 0.463
N 0.919 0.177 0.377
N 0.798 0.101 0.129
N 0.768 0.075 0.044
N 0.725 0.383 0.964
N 0.695 0.356 0.878
N 0.564 0.282 0.635
N 0.472 0.248 0.550
O 0.898 0.474 0.209
O 0.859 0.812 0.291
O 0.538 0.658 0.712
O 0.660 0.991 0.796
O 0.366 0.968 0.210
O 0.327 0.302 0.293
O 0.072 0.147 0.715
O 0.194 0.486 0.797
Fe has 4 or 6 N/O at 2.01–2.31 Å; C has 2 N at 1.21–1.23 Å.
Volume 10.36 Å³/atom. Energy +2.5 meV/atom.
By those neighbours, the Fe polyhedra share corners and edges with one another and form sheets; no two C share an anion. All the bonds between cations and anions together form a three-dimensional network.

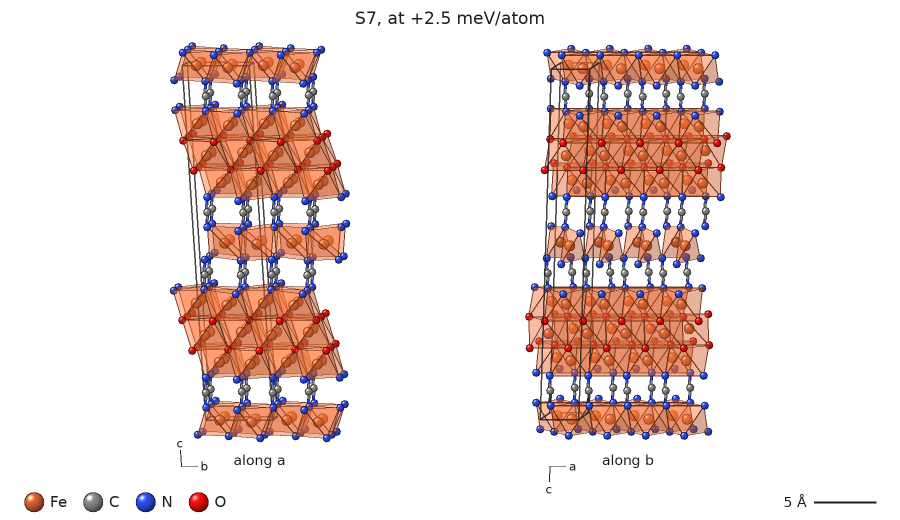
S7, at +2.5 meV/atom, seen along a (left) and along b (right), with its conventional cell outlined. Polyhedra are drawn round Fe.

S8, with 48 atoms in the cell that was calculated:
P1; a 3.159, b 5.472, c 28.873, α 86.2, β 87.1, γ 90.0
Fe 0.244 0.510 0.334
Fe 0.810 0.357 0.252
Fe 0.455 0.268 0.003
Fe 0.376 0.210 0.169
Fe 0.519 0.320 0.839
Fe 0.046 0.173 0.756
Fe 0.858 0.526 0.503
Fe 0.576 0.051 0.670
Fe 0.746 0.997 0.336
Fe 0.311 0.859 0.251
Fe 0.955 0.766 0.003
Fe 0.867 0.714 0.167
Fe 0.030 0.823 0.838
Fe 0.536 0.679 0.754
Fe 0.500 0.025 0.503
Fe 0.061 0.536 0.673
C 0.920 0.404 0.086
C 0.702 0.312 0.414
C 0.120 0.242 0.586
C 0.995 0.130 0.921
C 0.419 0.903 0.086
C 0.199 0.810 0.420
C 0.607 0.740 0.593
C 0.497 0.629 0.920
N 0.695 0.293 0.456
N 0.715 0.329 0.371
N 0.903 0.390 0.129
N 0.935 0.420 0.044
N 0.973 0.114 0.963
N 0.014 0.146 0.878
N 0.087 0.223 0.628
N 0.154 0.259 0.543
N 0.191 0.791 0.463
N 0.211 0.829 0.377
N 0.398 0.888 0.128
N 0.436 0.920 0.043
N 0.473 0.613 0.963
N 0.519 0.643 0.877
N 0.567 0.725 0.636
N 0.651 0.757 0.551
O 0.292 0.548 0.212
O 0.325 0.166 0.290
O 0.580 0.350 0.711
O 0.515 0.991 0.798
O 0.823 0.043 0.209
O 0.801 0.678 0.293
O 0.081 0.865 0.717
O 0.982 0.485 0.794
Fe has 4 or 6 N/O at 2.01–2.35 Å; C has 2 N at 1.21–1.24 Å.
Volume 10.36 Å³/atom. Energy +2.6 meV/atom.
By those neighbours, the Fe polyhedra share corners and edges with one another and form sheets; no two C share an anion. All the bonds between cations and anions together form a three-dimensional network.

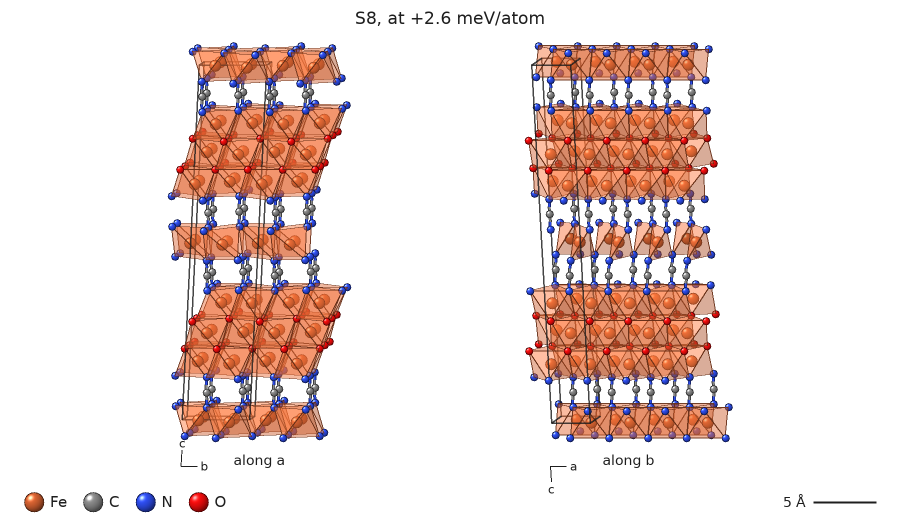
S8, at +2.6 meV/atom, seen along a (left) and along b (right), with its conventional cell outlined. Polyhedra are drawn round Fe.

S9, with 48 atoms in the cell that was calculated:
Pc; a 28.612, b 3.158, c 5.492, α 90.0, β 94.0, γ 90.0
Fe 2a 0.091 0.755 0.846
Fe 2a 0.007 0.250 0.666
Fe 2a 0.259 0.751 0.906
Fe 2a 0.426 0.755 0.983
Fe 2a 0.594 0.253 0.846
Fe 2a 0.510 0.750 0.664
Fe 2a 0.758 0.250 0.918
Fe 2a 0.923 0.253 0.985
C 2a 0.345 0.248 0.085
C 2a 0.172 0.248 0.744
C 2a 0.842 0.748 0.122
C 2a 0.675 0.748 0.711
N 2a 0.214 0.749 0.316
N 2a 0.130 0.246 0.680
N 2a 0.387 0.246 0.149
N 2a 0.303 0.251 0.014
N 2a 0.718 0.250 0.239
N 2a 0.632 0.746 0.686
N 2a 0.885 0.746 0.144
N 2a 0.799 0.750 0.097
O 2a 0.469 0.278 0.801
O 2a 0.048 0.722 0.529
O 2a 0.966 0.777 0.804
O 2a 0.550 0.222 0.526
Fe has 4 or 6 N/O at 2.06–2.33 Å; C has 2 N at 1.22–1.23 Å.
Volume 10.31 Å³/atom. Energy +2.6 meV/atom.
By those neighbours, the Fe polyhedra share corners and edges with one another and form chains and sheets; no two C share an anion. All the bonds between cations and anions together form a three-dimensional network.

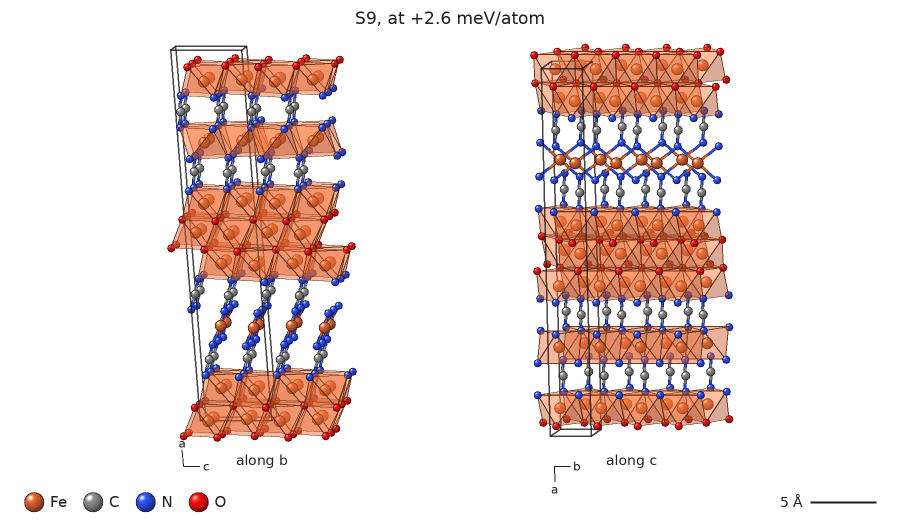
S9, at +2.6 meV/atom, seen along b (left) and along c (right), with its conventional cell outlined. Polyhedra are drawn round Fe where four to nine neighbours enclose it.

S10, with 48 atoms in the cell that was calculated:
P1; a 3.127, b 5.560, c 28.594, α 86.8, β 90.0, γ 90.0
Fe 0.447 0.658 0.663
Fe 0.439 0.950 0.747
Fe 0.438 0.194 0.999
Fe 0.944 0.745 0.831
Fe 0.933 0.158 0.663
Fe 0.940 0.450 0.747
Fe 0.937 0.694 0.999
Fe 0.434 0.245 0.831
Fe 0.437 0.789 0.166
Fe 0.933 0.949 0.250
Fe 0.937 0.212 0.499
Fe 0.941 0.609 0.334
Fe 0.934 0.289 0.166
Fe 0.436 0.449 0.250
Fe 0.437 0.712 0.499
Fe 0.426 0.109 0.334
C 0.449 0.845 0.912
C 0.951 0.517 0.582
C 0.927 0.345 0.912
C 0.427 0.017 0.582
C 0.923 0.914 0.415
C 0.426 0.519 0.085
C 0.447 0.414 0.415
C 0.947 0.019 0.085
N 0.935 0.530 0.539
N 0.965 0.503 0.625
N 0.464 0.907 0.870
N 0.436 0.780 0.953
N 0.440 0.029 0.539
N 0.415 0.003 0.625
N 0.913 0.407 0.870
N 0.940 0.279 0.953
N 0.438 0.581 0.043
N 0.414 0.463 0.127
N 0.908 0.933 0.372
N 0.940 0.894 0.458
N 0.937 0.081 0.043
N 0.957 0.963 0.127
N 0.457 0.433 0.372
N 0.436 0.393 0.458
O 0.392 0.598 0.789
O 0.486 0.301 0.706
O 0.986 0.098 0.789
O 0.893 0.801 0.706
O 0.981 0.277 0.291
O 0.481 0.121 0.209
O 0.387 0.776 0.291
O 0.888 0.621 0.209
Fe has 4 or 6 N/O at 2.04–2.30 Å; C has 2 N at 1.22–1.23 Å.
Volume 10.34 Å³/atom. Energy +2.6 meV/atom.
By those neighbours, the Fe polyhedra share corners and edges with one another and form chains and sheets; no two C share an anion. All the bonds between cations and anions together form a three-dimensional network.

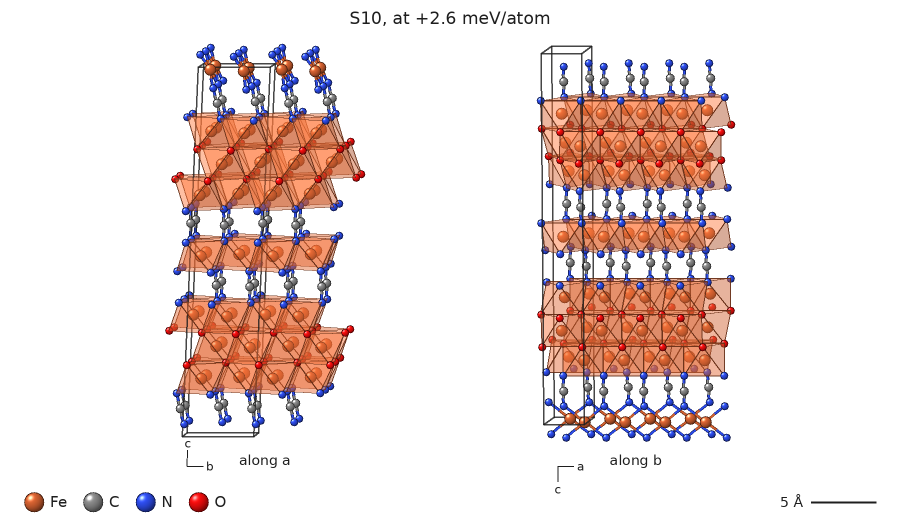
S10, at +2.6 meV/atom, seen along a (left) and along b (right), with its conventional cell outlined. Polyhedra are drawn round Fe where four to nine neighbours enclose it.

S11, with 36 atoms in the cell that was calculated:
P1; a 5.382, b 5.411, c 14.590, α 93.3, β 94.1, γ 119.7
Fe 0.451 0.264 0.842
Fe 0.509 0.002 0.009
Fe 0.677 0.812 0.511
Fe 0.566 0.719 0.177
Fe 0.146 0.609 0.842
Fe 0.181 0.336 0.015
Fe 0.383 0.194 0.512
Fe 0.227 0.048 0.176
Fe 0.798 0.958 0.842
Fe 0.839 0.663 0.004
Fe 0.975 0.487 0.511
Fe 0.897 0.388 0.176
C 0.625 0.112 0.354
C 0.397 0.881 0.669
C 0.294 0.436 0.336
C 0.075 0.219 0.669
C 0.945 0.761 0.338
C 0.744 0.570 0.694
N 0.362 0.847 0.584
N 0.432 0.914 0.754
N 0.599 0.079 0.272
N 0.652 0.143 0.441
N 0.050 0.191 0.584
N 0.099 0.248 0.754
N 0.263 0.410 0.250
N 0.325 0.463 0.420
N 0.714 0.552 0.610
N 0.775 0.589 0.780
N 0.928 0.739 0.253
N 0.960 0.783 0.423
O 0.526 0.360 0.091
O 0.488 0.639 0.928
O 0.187 0.708 0.092
O 0.176 0.985 0.927
O 0.841 0.025 0.097
O 0.839 0.296 0.929
Fe has 5 or 6 N/O at 1.96–2.31 Å; C has 2 N at 1.19–1.25 Å.
Volume 10.17 Å³/atom. Energy +2.9 meV/atom.
By those neighbours, the Fe polyhedra share corners and edges with one another and form sheets; no two C share an anion. All the bonds between cations and anions together form a three-dimensional network.

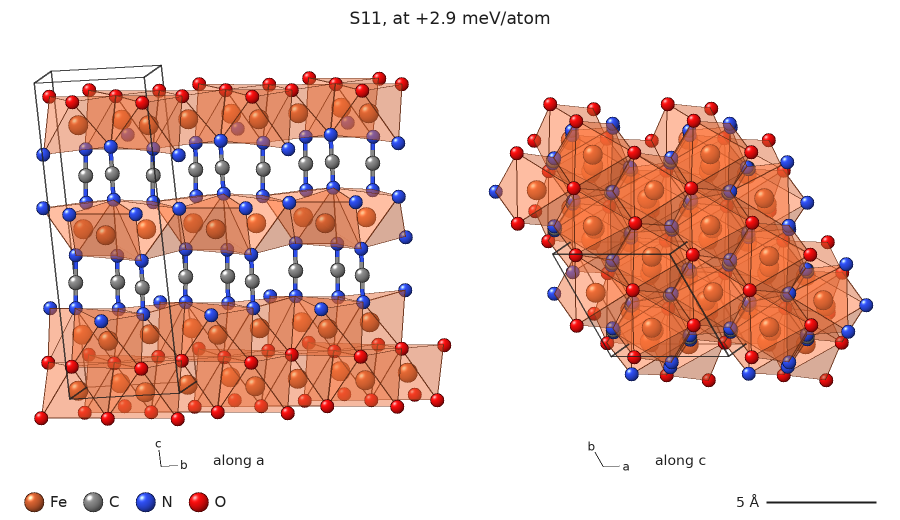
S11, at +2.9 meV/atom, seen along a (left) and along c (right), with its conventional cell outlined. Polyhedra are drawn round Fe.

S12, with 48 atoms in the cell that was calculated:
P1; a 3.183, b 5.456, c 28.712, α 93.6, β 91.9, γ 90.1
Fe 0.261 0.189 0.670
Fe 0.790 0.064 0.754
Fe 0.717 0.300 0.505
Fe 0.811 0.445 0.837
Fe 0.772 0.688 0.670
Fe 0.293 0.565 0.754
Fe 0.217 0.800 0.505
Fe 0.318 0.949 0.838
Fe 0.617 0.152 0.173
Fe 0.145 0.035 0.257
Fe 0.044 0.451 0.006
Fe 0.163 0.411 0.341
Fe 0.123 0.652 0.173
Fe 0.642 0.535 0.257
Fe 0.592 0.923 0.006
Fe 0.674 0.911 0.341
C 0.822 0.152 0.920
C 0.240 0.490 0.588
C 0.327 0.650 0.919
C 0.744 0.990 0.588
C 0.191 0.109 0.423
C 0.584 0.456 0.092
C 0.694 0.609 0.423
C 0.104 0.952 0.092
N 0.230 0.479 0.545
N 0.252 0.503 0.631
N 0.831 0.132 0.876
N 0.813 0.169 0.962
N 0.729 0.979 0.545
N 0.757 0.003 0.631
N 0.338 0.631 0.876
N 0.312 0.669 0.961
N 0.563 0.453 0.049
N 0.602 0.463 0.135
N 0.178 0.096 0.380
N 0.205 0.121 0.465
N 0.100 0.943 0.049
N 0.109 0.964 0.135
N 0.683 0.596 0.380
N 0.705 0.621 0.465
O 0.832 0.730 0.794
O 0.306 0.899 0.713
O 0.275 0.230 0.794
O 0.752 0.399 0.713
O 0.183 0.700 0.298
O 0.660 0.869 0.217
O 0.629 0.201 0.298
O 0.104 0.369 0.217
Fe has 4 or 6 N/O at 2.00–2.38 Å; C has 2 N at 1.22–1.24 Å.
Volume 10.36 Å³/atom. Energy +3.5 meV/atom.
By those neighbours, the Fe polyhedra share corners and edges with one another and form sheets; no two C share an anion. All the bonds between cations and anions together form a three-dimensional network.

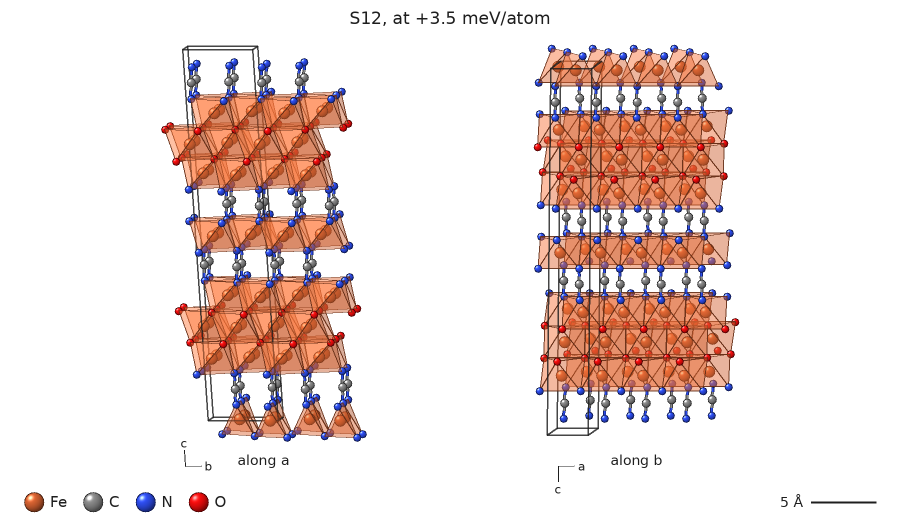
S12, at +3.5 meV/atom, seen along a (left) and along b (right), with its conventional cell outlined. Polyhedra are drawn round Fe.

S13, with 48 atoms in the cell that was calculated:
P1; a 3.157, b 5.479, c 28.804, α 93.2, β 90.4, γ 90.8
Fe 0.289 0.178 0.663
Fe 0.785 0.025 0.748
Fe 0.736 0.751 0.001
Fe 0.763 0.369 0.830
Fe 0.780 0.678 0.663
Fe 0.283 0.523 0.747
Fe 0.214 0.296 0.006
Fe 0.248 0.889 0.833
Fe 0.751 0.179 0.167
Fe 0.234 0.038 0.251
Fe 0.262 0.800 0.499
Fe 0.230 0.412 0.335
Fe 0.246 0.689 0.170
Fe 0.728 0.540 0.251
Fe 0.760 0.300 0.499
Fe 0.739 0.913 0.334
C 0.777 0.069 0.911
C 0.262 0.492 0.582
C 0.253 0.571 0.921
C 0.785 0.992 0.582
C 0.246 0.110 0.416
C 0.731 0.479 0.083
C 0.749 0.611 0.416
C 0.264 0.977 0.084
N 0.267 0.479 0.539
N 0.258 0.504 0.624
N 0.736 0.072 0.867
N 0.822 0.069 0.952
N 0.766 0.979 0.539
N 0.803 0.003 0.624
N 0.272 0.564 0.879
N 0.233 0.575 0.964
N 0.726 0.442 0.040
N 0.733 0.509 0.124
N 0.236 0.098 0.373
N 0.256 0.121 0.459
N 0.263 0.959 0.042
N 0.264 0.997 0.127
N 0.741 0.598 0.374
N 0.757 0.622 0.459
O 0.835 0.678 0.790
O 0.333 0.848 0.706
O 0.254 0.193 0.786
O 0.735 0.353 0.705
O 0.263 0.701 0.292
O 0.761 0.870 0.211
O 0.709 0.205 0.291
O 0.183 0.378 0.207
Fe has 5 or 6 N/O at 1.98–2.39 Å (uncounted ones from 2.48); C has 2 N at 1.18–1.27 Å.
Volume 10.36 Å³/atom. Energy +3.5 meV/atom.
By those neighbours, the Fe polyhedra share corners and edges with one another and form sheets; no two C share an anion. All the bonds between cations and anions together form a three-dimensional network.

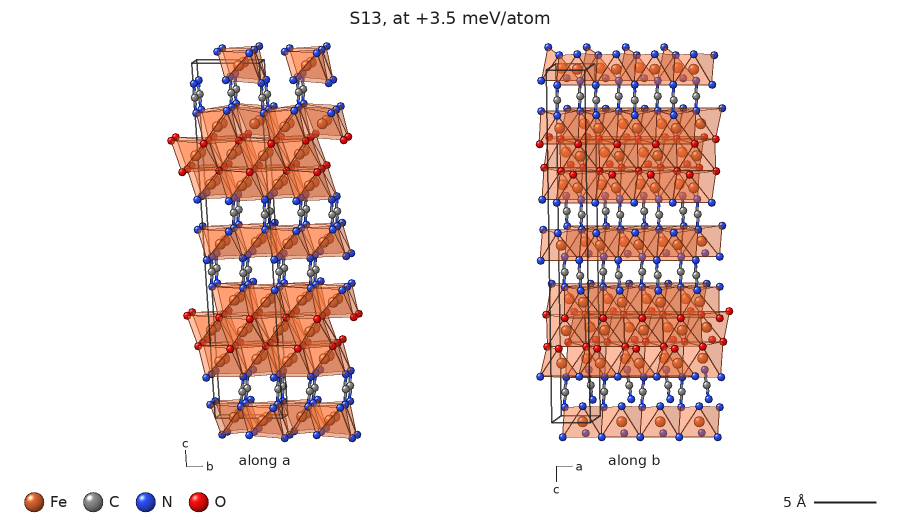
S13, at +3.5 meV/atom, seen along a (left) and along b (right), with its conventional cell outlined. Polyhedra are drawn round Fe.

S14, with 48 atoms in the cell that was calculated:
P1; a 5.428, b 6.317, c 14.809, α 78.1, β 82.8, γ 88.2
Fe 0.612 0.165 0.165
Fe 0.508 0.998 0.996
Fe 0.496 0.978 0.492
Fe 0.881 0.587 0.832
Fe 0.121 0.410 0.166
Fe 0.004 0.749 0.000
Fe 0.019 0.778 0.506
Fe 0.388 0.832 0.831
Fe 0.614 0.655 0.166
Fe 0.508 0.499 0.997
Fe 0.504 0.506 0.500
Fe 0.879 0.087 0.831
Fe 0.113 0.910 0.164
Fe 0.004 0.249 0.000
Fe 0.007 0.273 0.503
Fe 0.388 0.331 0.831
C 0.620 0.673 0.667
C 0.885 0.066 0.325
C 0.118 0.937 0.668
C 0.383 0.322 0.333
C 0.615 0.174 0.667
C 0.881 0.568 0.326
C 0.118 0.434 0.670
C 0.380 0.822 0.340
N 0.846 0.009 0.409
N 0.921 0.124 0.239
N 0.568 0.105 0.751
N 0.672 0.744 0.583
N 0.339 0.262 0.418
N 0.428 0.380 0.248
N 0.073 0.876 0.753
N 0.162 0.999 0.584
N 0.839 0.513 0.411
N 0.922 0.624 0.240
N 0.570 0.605 0.751
N 0.666 0.245 0.583
N 0.341 0.766 0.427
N 0.418 0.874 0.257
N 0.072 0.375 0.755
N 0.163 0.492 0.586
O 0.212 0.562 0.920
O 0.318 0.214 0.086
O 0.703 0.781 0.913
O 0.807 0.448 0.075
O 0.210 0.060 0.920
O 0.317 0.717 0.087
O 0.702 0.281 0.913
O 0.801 0.946 0.077
Fe has 5 or 6 N/O at 1.98–2.41 Å; C has 2 N at 1.19–1.26 Å.
Volume 10.27 Å³/atom. Energy +3.6 meV/atom.
By those neighbours, the Fe polyhedra share corners and edges with one another and form sheets; no two C share an anion. All the bonds between cations and anions together form a three-dimensional network.

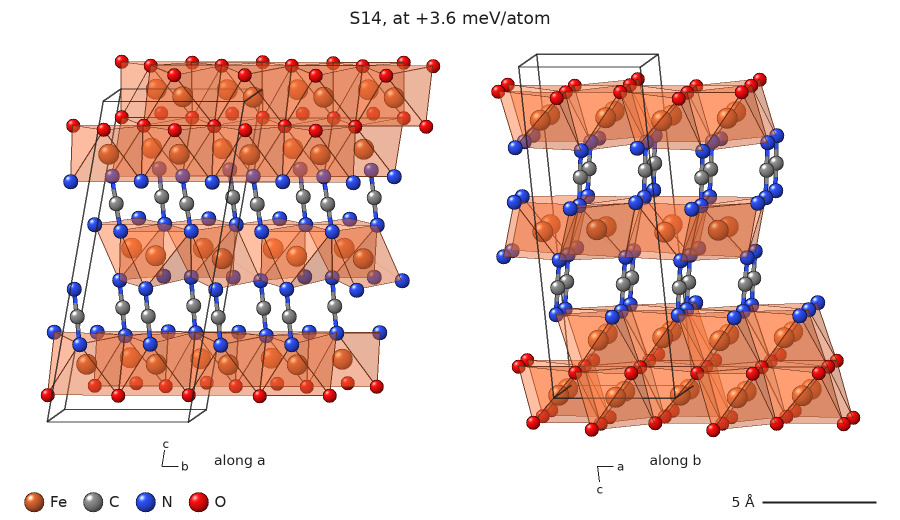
S14, at +3.6 meV/atom, seen along a (left) and along b (right), with its conventional cell outlined. Polyhedra are drawn round Fe.

S15, with 24 atoms in the cell that was calculated:
P-1; a 3.159, b 5.464, c 14.341, α 96.7, β 91.3, γ 91.6
Fe 2i 0.519 0.379 0.168
Fe 1c 0.000 0.500 0.000
Fe 1h 0.500 0.500 0.500
Fe 2i 0.992 0.129 0.832
Fe 1d 0.500 0.000 0.000
Fe 1b 0.000 0.000 0.500
C 2i 0.008 0.388 0.668
C 2i 0.465 0.113 0.329
N 2i 0.409 0.168 0.413
N 2i 0.517 0.061 0.244
N 2i 0.940 0.441 0.752
N 2i 0.085 0.332 0.585
O 2i 0.036 0.796 0.920
O 2i 0.529 0.696 0.084
Fe has 6 N/O at 2.05–2.48 Å; C has 2 N at 1.23 Å.
Volume 10.23 Å³/atom. Energy +3.6 meV/atom.
By those neighbours, the Fe polyhedra share corners and edges with one another and form sheets; no two C share an anion. All the bonds between cations and anions together form a three-dimensional network.

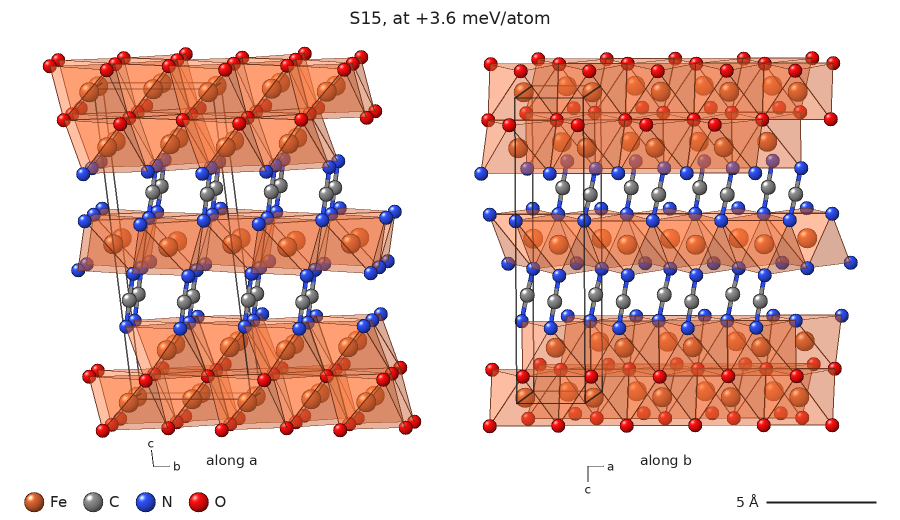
S15, at +3.6 meV/atom, seen along a (left) and along b (right), with its conventional cell outlined. Polyhedra are drawn round Fe.

S16, with 24 atoms in the cell that was calculated:
C2/c; a 28.545, b 3.105, c 5.554, α 90.0, β 91.4, γ 90.0
Fe 8f 0.334 0.255 0.192
Fe 4d 0.250 0.750 0.000
Fe 4e 0.000 0.749 0.250
C 8f 0.085 0.260 0.423
N 8f 0.457 0.252 0.632
N 8f 0.373 0.774 0.024
O 8f 0.209 0.206 0.154
Fe has 6 N/O at 2.04–2.48 Å; C has 2 N at 1.23 Å.
Volume 10.25 Å³/atom. Energy +3.6 meV/atom.
By those neighbours, the Fe polyhedra share corners and edges with one another and form sheets; no two C share an anion. All the bonds between cations and anions together form a three-dimensional network.

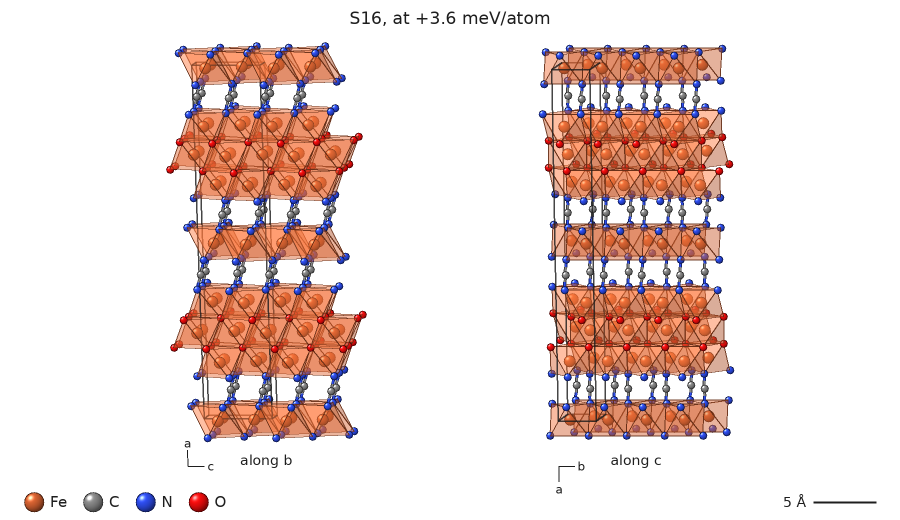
S16, at +3.6 meV/atom, seen along b (left) and along c (right), with its conventional cell outlined. Polyhedra are drawn round Fe.

S17, with 24 atoms in the cell that was calculated:
P1; a 3.147, b 5.399, c 14.628, α 83.0, β 89.8, γ 89.9
Fe 0.425 0.411 0.827
Fe 0.921 0.504 0.997
Fe 0.429 0.491 0.498
Fe 0.938 0.105 0.162
Fe 0.910 0.895 0.834
Fe 0.424 0.007 0.997
Fe 0.853 0.021 0.506
Fe 0.414 0.612 0.164
C 0.917 0.378 0.341
C 0.374 0.117 0.674
C 0.470 0.889 0.322
C 0.924 0.629 0.658
N 0.338 0.138 0.590
N 0.408 0.097 0.758
N 0.926 0.410 0.259
N 0.909 0.346 0.428
N 0.926 0.658 0.572
N 0.922 0.598 0.742
N 0.443 0.910 0.236
N 0.500 0.866 0.405
O 0.896 0.803 0.072
O 0.439 0.696 0.908
O 0.403 0.317 0.088
O 0.950 0.208 0.921
Fe has 5 or 6 N/O at 1.98–2.34 Å; C has 2 N at 1.19–1.26 Å.
Volume 10.28 Å³/atom. Energy +3.7 meV/atom.
By those neighbours, the Fe polyhedra share corners and edges with one another and form sheets; no two C share an anion. All the bonds between cations and anions together form a three-dimensional network.

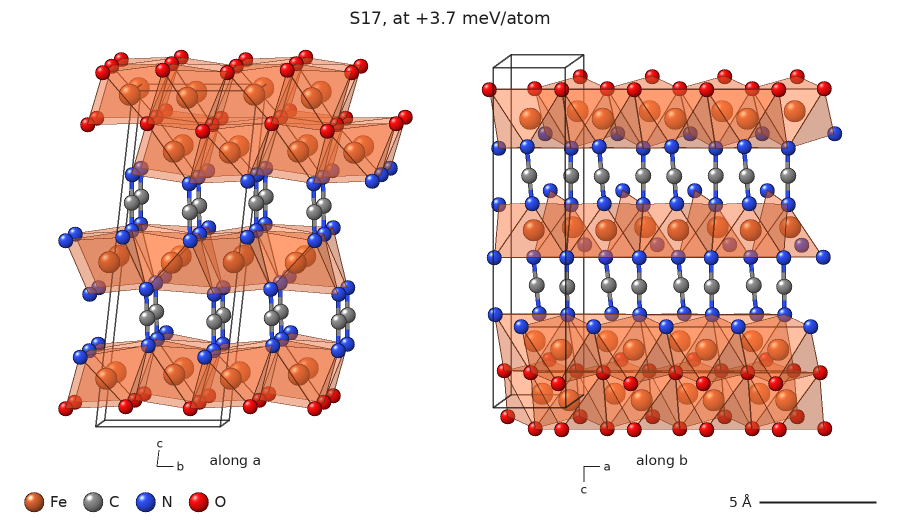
S17, at +3.7 meV/atom, seen along a (left) and along b (right), with its conventional cell outlined. Polyhedra are drawn round Fe.

S18, with 48 atoms in the cell that was calculated:
P1; a 3.144, b 5.540, c 28.758, α 84.6, β 88.3, γ 89.9
Fe 0.810 0.830 0.668
Fe 0.288 0.973 0.752
Fe 0.224 0.195 0.001
Fe 0.264 0.613 0.836
Fe 0.323 0.332 0.668
Fe 0.794 0.472 0.752
Fe 0.729 0.695 0.001
Fe 0.774 0.113 0.836
Fe 0.181 0.777 0.165
Fe 0.666 0.918 0.249
Fe 0.617 0.330 0.501
Fe 0.636 0.558 0.333
Fe 0.691 0.277 0.165
Fe 0.159 0.418 0.249
Fe 0.062 0.851 0.501
Fe 0.142 0.058 0.333
C 0.260 0.907 0.918
C 0.849 0.539 0.587
C 0.735 0.407 0.918
C 0.321 0.039 0.587
C 0.615 0.864 0.414
C 0.219 0.483 0.083
C 0.114 0.361 0.414
C 0.693 0.983 0.083
N 0.838 0.567 0.544
N 0.856 0.514 0.630
N 0.282 0.930 0.875
N 0.237 0.883 0.961
N 0.336 0.066 0.544
N 0.308 0.013 0.630
N 0.734 0.430 0.875
N 0.737 0.383 0.961
N 0.215 0.507 0.041
N 0.221 0.461 0.126
N 0.650 0.870 0.371
N 0.579 0.859 0.457
N 0.715 0.007 0.041
N 0.673 0.961 0.126
N 0.105 0.371 0.371
N 0.126 0.352 0.457
O 0.234 0.290 0.794
O 0.754 0.155 0.712
O 0.827 0.791 0.794
O 0.351 0.655 0.712
O 0.602 0.235 0.290
O 0.127 0.100 0.208
O 0.200 0.735 0.289
O 0.721 0.600 0.208
Fe has 4 or 6 N/O at 2.01–2.32 Å; C has 2 N at 1.22–1.24 Å.
Volume 10.38 Å³/atom. Energy +3.7 meV/atom.
By those neighbours, the Fe polyhedra share corners and edges with one another and form sheets; no two C share an anion. All the bonds between cations and anions together form a three-dimensional network.

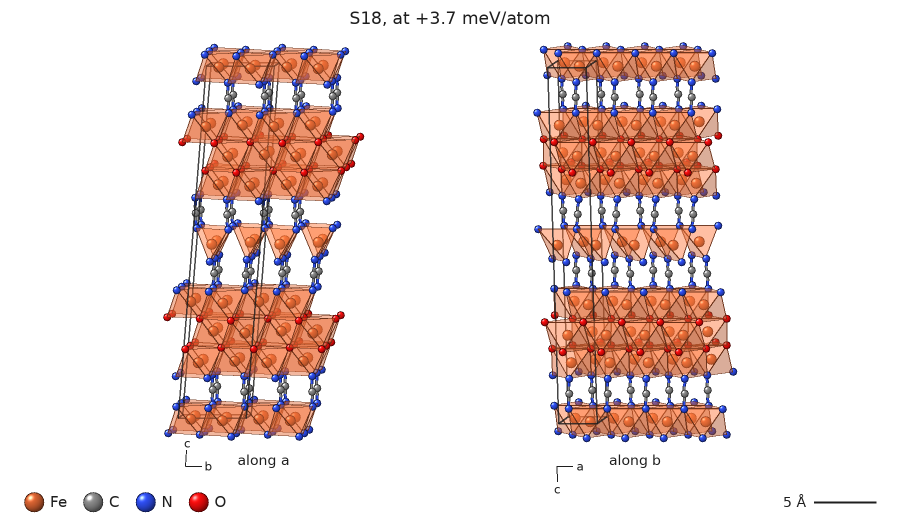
S18, at +3.7 meV/atom, seen along a (left) and along b (right), with its conventional cell outlined. Polyhedra are drawn round Fe.

S19, with 24 atoms in the cell that was calculated:
P1; a 3.130, b 3.183, c 28.557, α 92.3, β 90.0, γ 119.4
Fe 0.184 0.239 0.332
Fe 0.492 0.844 0.248
Fe 0.741 0.352 0.000
Fe 0.802 0.444 0.164
Fe 0.713 0.261 0.835
Fe 0.003 0.861 0.751
Fe 0.265 0.371 0.499
Fe 0.299 0.466 0.667
C 0.444 0.733 0.083
C 0.587 0.036 0.413
C 0.905 0.672 0.586
C 0.064 0.971 0.916
N 0.663 0.164 0.455
N 0.513 0.912 0.371
N 0.467 0.758 0.126
N 0.418 0.711 0.040
N 0.059 0.992 0.959
N 0.065 0.948 0.873
N 0.955 0.793 0.628
N 0.852 0.542 0.545
O 0.105 0.146 0.208
O 0.882 0.548 0.290
O 0.689 0.158 0.710
O 0.315 0.560 0.792
Fe has 4 or 6 N/O at 2.06–2.29 Å; C has 2 N at 1.22–1.23 Å.
Volume 10.31 Å³/atom. Energy +3.7 meV/atom.

S20, with 48 atoms in the cell that was calculated:
P1; a 3.138, b 5.447, c 28.982, α 93.8, β 90.0, γ 90.2
Fe 0.222 0.795 0.908
Fe 0.730 0.676 0.992
Fe 0.226 0.769 0.742
Fe 0.224 0.670 0.581
Fe 0.736 0.304 0.909
Fe 0.230 0.173 0.991
Fe 0.727 0.225 0.745
Fe 0.724 0.278 0.581
Fe 0.728 0.169 0.401
Fe 0.223 0.023 0.484
Fe 0.728 0.107 0.238
Fe 0.725 0.052 0.075
Fe 0.245 0.666 0.401
Fe 0.718 0.522 0.489
Fe 0.231 0.608 0.238
Fe 0.236 0.551 0.075
C 0.725 0.895 0.655
C 0.729 0.614 0.823
C 0.226 0.385 0.665
C 0.227 0.108 0.830
C 0.231 0.249 0.156
C 0.222 0.972 0.320
C 0.730 0.750 0.156
C 0.743 0.472 0.320
N 0.228 0.109 0.787
N 0.732 0.607 0.866
N 0.724 0.904 0.613
N 0.726 0.882 0.698
N 0.726 0.620 0.781
N 0.226 0.112 0.872
N 0.225 0.398 0.623
N 0.226 0.375 0.707
N 0.727 0.454 0.277
N 0.215 0.990 0.363
N 0.233 0.238 0.113
N 0.228 0.259 0.198
N 0.229 0.954 0.278
N 0.758 0.489 0.362
N 0.729 0.738 0.113
N 0.731 0.759 0.198
O 0.730 0.186 0.517
O 0.257 0.508 0.950
O 0.213 0.713 0.516
O 0.704 0.006 0.951
O 0.205 0.842 0.032
O 0.708 0.840 0.442
O 0.757 0.342 0.032
O 0.262 0.334 0.443
Fe has 4 or 6 N/O at 1.88–2.36 Å; C has 2 N at 1.22–1.24 Å.
Volume 10.30 Å³/atom. Energy +3.7 meV/atom.

S21, with 48 atoms in the cell that was calculated:
P1; a 3.179, b 5.459, c 28.655, α 86.5, β 89.9, γ 89.4
Fe 0.745 0.610 0.165
Fe 0.253 0.744 0.249
Fe 0.252 0.997 0.501
Fe 0.242 0.377 0.333
Fe 0.267 0.109 0.165
Fe 0.755 0.245 0.249
Fe 0.755 0.497 0.501
Fe 0.761 0.878 0.333
Fe 0.227 0.607 0.669
Fe 0.735 0.741 0.753
Fe 0.743 0.995 0.001
Fe 0.722 0.377 0.837
Fe 0.746 0.108 0.669
Fe 0.233 0.241 0.753
Fe 0.250 0.494 0.001
Fe 0.243 0.876 0.837
C 0.321 0.708 0.414
C 0.765 0.300 0.084
C 0.795 0.208 0.414
C 0.239 0.800 0.084
C 0.751 0.687 0.918
C 0.194 0.279 0.588
C 0.226 0.187 0.918
C 0.667 0.778 0.588
N 0.749 0.316 0.042
N 0.779 0.286 0.127
N 0.274 0.700 0.372
N 0.376 0.718 0.456
N 0.249 0.816 0.041
N 0.231 0.786 0.127
N 0.725 0.199 0.372
N 0.875 0.219 0.456
N 0.113 0.269 0.546
N 0.263 0.286 0.630
N 0.758 0.700 0.875
N 0.744 0.673 0.961
N 0.611 0.769 0.546
N 0.713 0.785 0.630
N 0.210 0.200 0.875
N 0.244 0.173 0.960
O 0.227 0.037 0.291
O 0.730 0.950 0.208
O 0.777 0.537 0.291
O 0.280 0.451 0.208
O 0.708 0.035 0.794
O 0.211 0.948 0.711
O 0.258 0.536 0.794
O 0.761 0.449 0.711
Fe has 4 or 6 N/O at 2.05–2.33 Å; C has 2 N at 1.22–1.23 Å.
Volume 10.34 Å³/atom. Energy +3.7 meV/atom.
By those neighbours, the Fe polyhedra share corners and edges with one another and form chains and sheets; no two C share an anion. All the bonds between cations and anions together form a three-dimensional network.

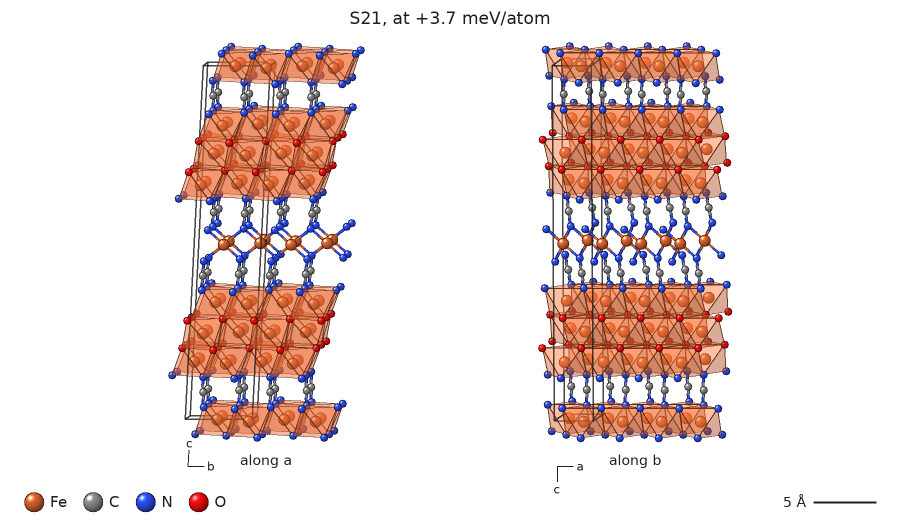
S21, at +3.7 meV/atom, seen along a (left) and along b (right), with its conventional cell outlined. Polyhedra are drawn round Fe where four to nine neighbours enclose it.

S22, with 24 atoms in the cell that was calculated:
P-1; a 3.172, b 5.431, c 14.363, α 94.7, β 95.0, γ 91.0
Fe 2i 0.426 0.299 0.332
Fe 1g 0.000 0.500 0.500
Fe 2i 0.755 0.749 0.000
Fe 2i 0.942 0.801 0.332
Fe 1f 0.500 0.000 0.500
C 2i 0.199 0.547 0.830
C 2i 0.675 0.048 0.831
N 2i 0.702 0.463 0.086
N 2i 0.895 0.444 0.255
N 2i 0.201 0.964 0.086
N 2i 0.438 0.944 0.253
O 2i 0.558 0.326 0.583
O 2i 0.012 0.827 0.583
Fe has 6 N/O at 2.05–2.49 Å; C has 2 N at 1.23 Å.
Volume 10.23 Å³/atom. Energy +3.7 meV/atom.

S23, with 48 atoms in the cell that was calculated:
P1; a 3.162, b 5.458, c 28.664, α 92.3, β 91.1, γ 90.0
Fe 0.956 0.840 0.086
Fe 0.459 0.000 0.004
Fe 0.973 0.206 0.250
Fe 0.006 0.573 0.414
Fe 0.448 0.347 0.086
Fe 0.531 0.416 0.497
Fe 0.472 0.712 0.250
Fe 0.497 0.077 0.415
Fe 0.567 0.769 0.581
Fe 0.043 0.921 0.500
Fe 0.758 0.175 0.752
Fe 0.440 0.652 0.919
Fe 0.053 0.283 0.583
Fe 0.938 0.490 0.000
Fe 0.100 0.677 0.747
Fe 0.943 0.139 0.917
C 0.981 0.895 0.334
C 0.959 0.527 0.168
C 0.482 0.393 0.332
C 0.469 0.026 0.166
C 0.430 0.951 0.832
C 0.569 0.453 0.669
C 0.947 0.460 0.840
C 0.027 0.950 0.660
N 0.965 0.535 0.211
N 0.952 0.518 0.125
N 0.985 0.902 0.377
N 0.979 0.885 0.291
N 0.464 0.033 0.208
N 0.472 0.020 0.123
N 0.488 0.404 0.375
N 0.480 0.382 0.290
N 0.578 0.459 0.712
N 0.561 0.451 0.626
N 0.432 0.972 0.875
N 0.432 0.931 0.789
N 0.956 0.942 0.701
N 0.085 0.954 0.617
N 0.920 0.472 0.883
N 0.973 0.442 0.798
O 0.035 0.241 0.456
O 0.932 0.162 0.043
O 0.570 0.733 0.460
O 0.399 0.655 0.044
O 0.465 0.325 0.962
O 0.522 0.103 0.537
O 0.997 0.837 0.960
O 0.026 0.586 0.542
Fe has 4 to 6 N/O at 2.01–2.34 Å; C has 2 N at 1.21–1.23 Å.
Volume 10.29 Å³/atom. Energy +3.9 meV/atom.

S48, with 48 atoms in the cell that was calculated:
Pc; a 28.618, b 3.107, c 5.532, α 90.0, β 92.7, γ 90.0
Fe 2a 0.334 0.252 0.804
Fe 2a 0.249 0.754 0.966
Fe 2a 0.000 0.750 0.210
Fe 2a 0.166 0.744 0.613
Fe 2a 0.834 0.752 0.803
Fe 2a 0.750 0.254 0.966
Fe 2a 0.500 0.250 0.210
Fe 2a 0.666 0.244 0.609
C 2a 0.085 0.747 0.885
C 2a 0.415 0.240 0.528
C 2a 0.585 0.247 0.881
C 2a 0.915 0.740 0.528
N 2a 0.457 0.251 0.586
N 2a 0.373 0.230 0.477
N 2a 0.127 0.745 0.935
N 2a 0.043 0.750 0.831
N 2a 0.957 0.751 0.585
N 2a 0.873 0.730 0.476
N 2a 0.627 0.246 0.930
N 2a 0.543 0.250 0.828
O 2a 0.208 0.780 0.303
O 2a 0.291 0.294 0.136
O 2a 0.709 0.279 0.303
O 2a 0.791 0.794 0.136
Fe has 5 or 6 N/O at 2.05–2.48 Å (uncounted ones from 2.50); C has 2 N at 1.23 Å.
Volume 10.24 Å³/atom. Energy +5.6 meV/atom.
By those neighbours, the Fe polyhedra share corners and edges with one another and form sheets; no two C share an anion. All the bonds between cations and anions together form a three-dimensional network.

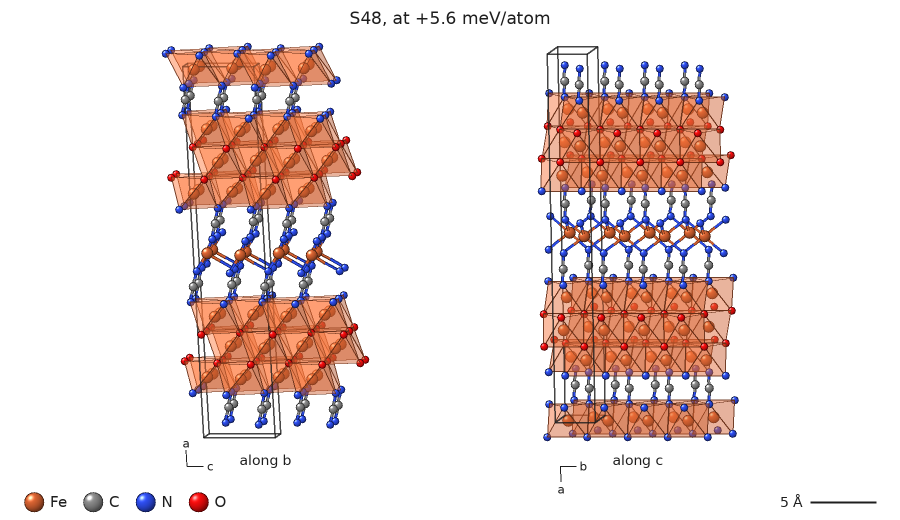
S48, at +5.6 meV/atom, seen along b (left) and along c (right), with its conventional cell outlined. Polyhedra are drawn round Fe where four to nine neighbours enclose it.

The lowest state's formation energy from the elements is -0.365 eV per atom. It lies at +128.0 meV/atom against the lowest mixture of the competing phases that were tried. At 0 K in this potential, Fe2CN2O is unstable against decomposition into Fe3O4, C, Fe3N and N2. In this potential, at 100 and 200 K Fe2CN2O is unstable, and would split into C, Fe3O4, Fe4N and N2 gas; at 300, 450, 600, 750 and 900 K it is unstable, and would split into C, Fe, Fe3O4 and N2 gas.
